# Infrared spectrum and reflectivity: Mn2Cu2Sn2O9, polymorph F1

The nominal charges in Mn2Cu2Sn2O9 are Mn +4, Cu +1, Sn +4 and O -2.

The state of this polymorph that was run is F1-1.

## The lines

A vibration absorbs infrared light if it moves charge. Its dipole p is the sum over the atoms of the Born charge times the mass-weighted eigenvector over the root of the mass. The modes are from r²SCAN+rVV10 with a Hubbard U of 4.14 eV on Cu and 5.55 eV on Mn and the Born charges from HSE06, both in our DFT code. A line's strength, averaged over directions, is 974.88 |p|² in km/mol of cells, with p in e/√amu. For the strongest, at 310 cm⁻¹ (Au), that is 974.88 × 1.83113 = 1785.1 km/mol, or 892.6 for each of the cell's 2 formula units.

The log of the vibrations tells of the spins and the U.

| cm⁻¹ | µm | Symmetry | Strength (km/mol per formula unit) | Share of all (%) | Share along x, y, z (%) | Kinetic energy and motion |
| --- | --- | --- | --- | --- | --- | --- |
| 81.0 | 123.5 | Au | 23.9 | 0.2 | 80 3 17 | Cu 56%, Sn 27% |
| 91.9 | 108.8 | Au | 80.0 | 0.7 | 56 27 17 | Cu 32%, Sn 31%, O 25% |
| 111.2 | 90.0 | Au | 4.55 | 0.0 | 24 75 1 | Cu 45%, Sn 32% |
| 120.6 | 82.9 | Au | 6.20 | 0.1 | 26 32 42 | Mn 55%, Cu 21%, O 18% |
| 130.9 | 76.4 | Au | 15.5 | 0.1 | 37 43 20 | Cu 35%, Sn 33%, O 17% |
| 147.3 | 67.9 | Au | 16.5 | 0.1 | 21 24 55 | Cu 52%, Sn 27% |
| 156.0 | 64.1 | Au | 20.2 | 0.2 | 84 15 2 | Mn 47%, O 31% |
| 167.0 | 59.9 | Au | 2.08 | 0.0 | 64 1 34 | O 33%, Mn 30%, Cu 20% |
| 175.4 | 57.0 | Au | 30.3 | 0.3 | 1 82 17 | Mn 52%, Sn 21%, O 19% |
| 199.0 | 50.3 | Au | 101 | 0.9 | 12 14 74 | Mn 38%, O 24%, Sn 22% |
| 207.2 | 48.3 | Au | 16.5 | 0.1 | 40 54 6 | Cu 35%, O 34%, Sn 18% |
| 213.5 | 46.8 | Au | 77.3 | 0.7 | 0 6 94 | Cu 37%, Sn 32%, O 23% |
| 228.0 | 43.9 | Au | 72.0 | 0.7 | 17 52 30 | Cu 37%, O 30%, Mn 20% |
| 237.8 | 42.1 | Au | 78.2 | 0.7 | 16 65 19 | Sn 38%, Mn 33%, O 22% |
| 241.6 | 41.4 | Au | 95.1 | 0.9 | 14 2 84 | O 46%, Mn 39% |
| 250.9 | 39.9 | Au | 98.7 | 0.9 | 0 3 96 | Mn 56%, O 22%, Sn 20% |
| 257.1 | 38.9 | Au | 105 | 0.9 | 33 67 0 | O 54%, Mn 28% |
| 274.8 | 36.4 | Au | 107 | 1.0 | 27 69 3 | Cu 29%, O 28%, Sn 24% |
| 296.9 | 33.7 | Au | 264 | 2.4 | 67 0 33 | O 49%, Mn 27%, Sn 19% |
| 309.6 | 32.3 | Au | 893 | 8.1 | 0 55 45 | O 75%, Mn 18% |
| 333.8 | 30.0 | Au | 37.9 | 0.3 | 0 31 69 | O 47%, Mn 38% |
| 352.6 | 28.4 | Au | 310 | 2.8 | 37 5 58 | O 82% |
| 361.2 | 27.7 | Au | 361 | 3.3 | 78 19 2 | O 69%, Mn 22% |
| 368.0 | 27.2 | Au | 29.6 | 0.3 | 52 48 0 | O 85% |
| 385.4 | 25.9 | Au | 82.7 | 0.7 | 21 79 0 | O 78% |
| 413.1 | 24.2 | Au | 306 | 2.8 | 76 18 7 | O 74%, Mn 17% |
| 421.2 | 23.7 | Au | 137 | 1.2 | 78 0 22 | O 55%, Mn 39% |
| 425.9 | 23.5 | Au | 743 | 6.7 | 7 65 27 | O 84% |
| 435.1 | 23.0 | Au | 353 | 3.2 | 18 3 80 | O 77%, Mn 16% |
| 450.2 | 22.2 | Au | 482 | 4.4 | 23 49 28 | O 83% |
| 451.4 | 22.2 | Au | 465 | 4.2 | 29 52 19 | O 86%; stretches Cu–O |
| 492.2 | 20.3 | Au | 174 | 1.6 | 15 0 85 | O 82%; stretches Mn–O |
| 511.6 | 19.5 | Au | 843 | 7.6 | 89 4 6 | O 82%, Mn 16%; stretches Mn–O |
| 516.0 | 19.4 | Au | 541 | 4.9 | 37 62 1 | O 85% |
| 539.3 | 18.5 | Au | 162 | 1.5 | 38 2 60 | O 88% |
| 542.4 | 18.4 | Au | 728 | 6.6 | 17 64 19 | O 90% |
| 554.9 | 18.0 | Au | 173 | 1.6 | 79 8 13 | O 94%; stretches Cu–O |
| 572.0 | 17.5 | Au | 842 | 7.6 | 95 1 4 | O 79%, Mn 20%; stretches Mn–O |
| 587.7 | 17.0 | Au | 770 | 7.0 | 14 28 58 | O 93% |
| 603.6 | 16.6 | Au | 235 | 2.1 | 31 2 67 | O 90% |
| 616.9 | 16.2 | Au | 143 | 1.3 | 91 9 0 | O 85%; stretches Mn–O |
| 653.1 | 15.3 | Au | 188 | 1.7 | 64 31 5 | O 76%, Mn 23%; stretches Mn–O |
| 680.8 | 14.7 | Au | 337 | 3.0 | 45 1 53 | O 94%; stretches Mn–O |
| 685.6 | 14.6 | Au | 372 | 3.4 | 22 0 78 | O 92%; stretches Mn–O |
| 745.9 | 13.4 | Au | 156 | 1.4 | 12 3 85 | O 93%; stretches Mn–O |

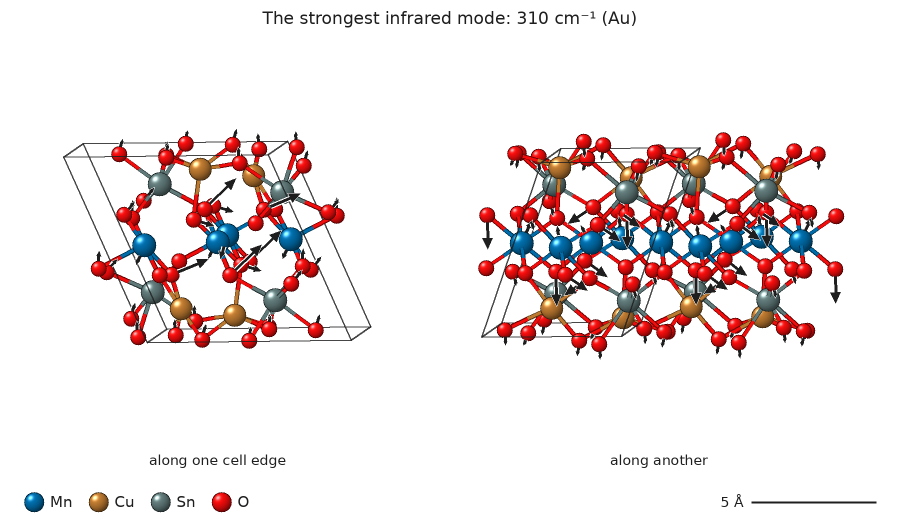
The strongest infrared mode of polymorph F1 of Mn2Cu2Sn2O9, at 310 cm⁻¹ (Au). Its kinetic energy and motion: O 75%, Mn 18%. The arrows give the atoms' displacements, much enlarged and seen along two edges of the cell. Those under 15% of the largest are left out.

## The spectrum

A line's oscillator tensor is S(αβ) = 4π(e²/4πε₀) p(α) p(β)/V, with e²/4πε₀ = 14.400 eV Å and V = 332.09 Å³, times 521.47² to put it in cm⁻². With ε∞, from the permittivity's run, in the last row:

| cm⁻¹ | S xx | yy | zz | yz | xz | xy |
| --- | --- | --- | --- | --- | --- | --- |
| 81.0 | 5800 | 188 | 1263 | 487 | -2707 | -1043 |
| 91.9 | 13569 | 6563 | 4177 | -5236 | 7529 | -9437 |
| 111.2 | 331 | 1035 | 16 | 130 | -74 | -586 |
| 120.6 | 486 | 609 | 791 | -694 | 620 | -544 |
| 130.9 | 1727 | 2023 | 957 | 1391 | -1286 | -1869 |
| 147.3 | 1062 | 1208 | 2752 | -1824 | -1709 | 1133 |
| 156.0 | 5143 | 901 | 104 | -307 | 733 | -2152 |
| 167.0 | 408 | 9 | 216 | 44 | -297 | -61 |
| 175.4 | 94 | 7505 | 1606 | -3471 | 389 | -840 |
| 199.0 | 3697 | 4336 | 22746 | 9931 | -9170 | -4004 |
| 207.2 | 1987 | 2721 | 319 | 931 | -795 | -2325 |
| 213.5 | 40 | 1384 | 22066 | 5526 | -936 | -234 |
| 228.0 | 3785 | 11475 | 6629 | -8721 | -5009 | 6591 |
| 237.8 | 3850 | 15398 | 4526 | 8349 | -4175 | -7700 |
| 241.6 | 4058 | 637 | 24198 | -3927 | 9910 | -1608 |
| 250.9 | 13 | 1038 | 28947 | 5481 | 619 | 117 |
| 257.1 | 10431 | 21473 | 0 | -42 | 29 | -14966 |
| 274.8 | 8851 | 22582 | 1068 | 4910 | -3074 | -14137 |
| 296.9 | 53580 | 341 | 26334 | -2997 | -37563 | 4275 |
| 309.6 | 674 | 149852 | 120793 | 134540 | -9022 | -10049 |
| 333.8 | 0 | 3602 | 7915 | -5339 | -25 | 17 |
| 352.6 | 34583 | 4784 | 54722 | 16181 | 43503 | 12863 |
| 361.2 | 85833 | 21255 | 2594 | -7425 | 14921 | -42713 |
| 368.0 | 4665 | 4311 | 8 | -186 | 193 | -4485 |
| 385.4 | 5333 | 19770 | 37 | -856 | 445 | -10268 |
| 413.1 | 70458 | 16506 | 6097 | 10031 | 20726 | 34102 |
| 421.2 | 32631 | 36 | 9030 | 568 | -17165 | -1079 |
| 425.9 | 16784 | 147498 | 61424 | -95184 | -32108 | 49755 |
| 435.1 | 18963 | 2859 | 85541 | 15639 | -40276 | -7363 |
| 450.2 | 33323 | 71482 | 41697 | -54595 | -37275 | 48805 |
| 451.4 | 40518 | 73839 | 26984 | 44637 | 33066 | 54698 |
| 492.2 | 8079 | 6 | 44825 | -525 | -19030 | 223 |
| 511.6 | 228502 | 11516 | 16106 | 13619 | 60665 | 51297 |
| 516.0 | 61099 | 101884 | 1409 | -11983 | 9279 | -78899 |
| 539.3 | 18773 | 910 | 29625 | -5193 | 23583 | -4134 |
| 542.4 | 38650 | 140978 | 41535 | -76521 | -40067 | 73816 |
| 554.9 | 41470 | 4301 | 6721 | -5376 | -16695 | 13354 |
| 572.0 | 242710 | 3414 | 9895 | -5813 | 49007 | -28787 |
| 587.7 | 33284 | 65042 | 135874 | -94008 | 67249 | -46528 |
| 603.6 | 22518 | 1242 | 47796 | 7704 | 32806 | 5288 |
| 616.9 | 39260 | 3999 | 65 | 509 | -1594 | -12531 |
| 653.1 | 36335 | 17826 | 2909 | -7201 | 10280 | -25450 |
| 680.8 | 46422 | 1434 | 54579 | -8847 | -50336 | 8159 |
| 685.6 | 24581 | 25 | 88406 | -1475 | -46617 | 778 |
| 745.9 | 5632 | 1326 | 40572 | -7336 | -15116 | 2733 |
| ε∞ | 5.038 | 4.463 | 4.699 | -0.248 | -0.059 | 0.062 |

Each line is a damped oscillator, which adds S/(ω₀² − ω² − iγω) to ε∞. A harmonic calculation gives no γ, so for drawing and tabulating the curves it is set to 3 cm⁻¹ plus 2% of ω₀, which is a setting and not a result. The peaks' heights rest on that, and their areas don't. With the complex index N = √ε, the reflectivity at normal incidence is |(N − 1)/(N + 1)|² and the absorption coefficient is 4πω Im N, with ω in cm⁻¹. Where a line is strong enough for its longitudinal frequency to lie well above it compared with the damping, the real part of the permittivity along its polarisation is negative over much of the range between the two, so light of that polarisation is strongly reflected there (a reststrahlen band), with a peak reflectivity that depends on the assumed damping. The permittivity has off-diagonal entries, which mix the polarisations, so these curves from its diagonal are approximate.

| cm⁻¹ | ε xx (real, imaginary) | ε yy (real, imaginary) | ε zz (real, imaginary) | Reflectivity along x, y, z (%) | Mean absorption (cm⁻¹) |
| --- | --- | --- | --- | --- | --- |
| 10 | 14.12, 0.02 | 12.00, 0.01 | 12.63, 0.01 | 33.6 30.5 31.5 | 0.259 |
| 20 | 14.25, 0.05 | 12.06, 0.02 | 12.69, 0.02 | 33.8 30.6 31.5 | 1.09 |
| 30 | 14.47, 0.08 | 12.16, 0.04 | 12.79, 0.04 | 34.1 30.7 31.7 | 2.66 |
| 40 | 14.85, 0.12 | 12.32, 0.06 | 12.94, 0.06 | 34.6 31.0 31.9 | 5.42 |
| 50 | 15.46, 0.20 | 12.55, 0.09 | 13.18, 0.09 | 35.3 31.3 32.3 | 10.5 |
| 60 | 16.58, 0.39 | 12.93, 0.14 | 13.56, 0.14 | 36.7 31.9 32.8 | 21.6 |
| 70 | 19.10, 1.07 | 13.60, 0.26 | 14.33, 0.32 | 39.4 32.9 33.9 | 58.4 |
| 80 | 24.23, 14.46 | 15.13, 1.09 | 15.83, 3.32 | 48.1 35.0 36.4 | 659 |
| 90 | 23.99, 19.93 | 19.38, 9.29 | 16.77, 6.13 | 50.8 42.7 38.8 | 1380 |
| 100 | 2.93, 2.85 | 8.68, 1.43 | 10.35, 0.95 | 15.2 24.7 27.8 | 482 |
| 110 | 8.35, 1.28 | 11.50, 1.97 | 12.31, 0.44 | 24.0 30.1 31.0 | 264 |
| 120 | 10.15, 1.31 | 11.60, 1.46 | 13.25, 1.50 | 27.5 30.0 32.6 | 314 |
| 130 | 11.21, 2.57 | 12.23, 2.88 | 13.55, 1.59 | 29.9 31.7 33.0 | 548 |
| 140 | 11.30, 0.78 | 11.80, 0.72 | 14.18, 0.83 | 29.4 30.2 33.7 | 193 |
| 150 | 12.40, 2.03 | 11.97, 1.31 | 12.49, 2.10 | 31.5 30.6 31.7 | 485 |
| 160 | 8.67, 2.33 | 12.68, 0.95 | 14.32, 0.68 | 25.4 31.6 33.9 | 412 |
| 170 | 10.52, 0.72 | 15.32, 2.13 | 15.99, 1.09 | 28.0 35.5 36.1 | 369 |
| 180 | 11.71, 0.44 | 10.29, 2.60 | 16.76, 1.46 | 30.0 28.5 37.0 | 486 |
| 190 | 12.99, 0.69 | 13.41, 1.16 | 21.15, 2.91 | 32.0 32.7 41.6 | 453 |
| 200 | 12.34, 3.01 | 13.43, 3.86 | 13.60, 16.50 | 31.9 33.8 45.6 | 2446 |
| 210 | 11.96, 1.49 | 13.62, 2.69 | 18.20, 9.71 | 30.6 33.5 42.1 | 1478 |
| 220 | 13.84, 1.03 | 16.37, 2.48 | 9.62, 5.55 | 33.3 36.8 30.6 | 1202 |
| 230 | 13.78, 2.81 | 14.41, 7.65 | 13.94, 6.47 | 33.7 37.7 36.3 | 2117 |
| 240 | 13.58, 4.25 | 10.33, 8.30 | 17.15, 15.63 | 34.3 35.0 45.9 | 3537 |
| 250 | 14.52, 2.37 | 15.53, 4.78 | 8.45, 17.08 | 34.5 36.8 46.0 | 3364 |
| 260 | 12.07, 4.31 | 9.46, 8.61 | 4.70, 3.81 | 32.4 34.8 20.6 | 2966 |
| 270 | 15.48, 3.02 | 15.81, 6.30 | 10.28, 2.20 | 35.9 38.0 28.2 | 1697 |
| 280 | 14.74, 3.33 | 10.15, 5.70 | 14.32, 2.54 | 35.2 31.4 34.3 | 1910 |
| 290 | 20.82, 6.81 | 17.27, 3.94 | 20.92, 5.79 | 42.5 38.2 42.2 | 2230 |
| 300 | 3.34, 14.05 | 27.82, 10.70 | 20.03, 15.14 | 44.3 48.3 46.6 | 6215 |
| 310 | 7.86, 2.99 | 3.13, 52.71 | 1.94, 43.65 | 24.5 67.1 64.8 | 13085 |
| 320 | 11.64, 1.66 | -9.69, 9.16 | -6.75, 8.13 | 30.2 68.3 61.4 | 8817 |
| 330 | 14.83, 1.79 | -0.27, 3.86 | 2.29, 4.79 | 34.8 29.0 23.6 | 4007 |
| 340 | 18.99, 3.26 | 3.56, 2.57 | 5.69, 4.44 | 39.7 15.0 23.6 | 2693 |
| 350 | 24.26, 12.49 | 7.58, 3.46 | 9.50, 13.54 | 47.2 24.6 41.7 | 5453 |
| 360 | 13.16, 26.27 | 7.97, 7.44 | -2.07, 6.38 | 53.4 31.9 43.4 | 9280 |
| 370 | 0.52, 8.47 | 5.99, 4.00 | 2.14, 2.18 | 38.2 23.0 11.4 | 5349 |
| 380 | 7.25, 3.75 | 9.91, 4.13 | 5.22, 1.45 | 24.5 29.2 16.4 | 2601 |
| 390 | 10.56, 3.31 | 8.08, 4.52 | 7.75, 1.46 | 29.4 27.1 22.8 | 2503 |
| 400 | 15.68, 4.28 | 12.50, 3.35 | 10.61, 2.02 | 36.7 32.3 28.6 | 2202 |
| 410 | 19.98, 14.76 | 18.01, 7.42 | 14.48, 4.40 | 46.4 40.6 35.4 | 5131 |
| 420 | 7.65, 15.83 | 22.33, 17.67 | 18.35, 11.51 | 44.7 49.0 43.4 | 9268 |
| 430 | 5.53, 9.61 | -3.32, 23.01 | 9.47, 19.96 | 35.4 58.7 48.8 | 14092 |
| 440 | 8.24, 7.82 | 5.15, 11.58 | -2.44, 15.24 | 32.7 39.2 52.6 | 11384 |
| 450 | 7.75, 15.40 | 1.58, 28.39 | -1.61, 15.89 | 44.1 58.3 52.0 | 16601 |
| 460 | 2.67, 5.82 | -11.07, 9.42 | -4.93, 5.55 | 27.0 71.0 58.1 | 14318 |
| 470 | 7.74, 3.13 | -4.39, 3.59 | -0.19, 2.71 | 24.5 61.3 24.6 | 7875 |
| 480 | 12.19, 3.28 | -0.14, 2.38 | 3.46, 2.92 | 31.8 23.0 16.1 | 4661 |
| 490 | 17.08, 5.67 | 3.33, 2.39 | 4.69, 7.55 | 38.8 13.9 31.0 | 5636 |
| 500 | 23.77, 11.26 | 7.24, 3.84 | 0.88, 4.41 | 46.4 24.7 25.3 | 6618 |
| 510 | 19.82, 38.39 | 10.90, 11.25 | 3.08, 4.23 | 59.5 39.1 20.9 | 12821 |
| 520 | -10.15, 21.23 | -1.90, 13.62 | 3.63, 2.94 | 65.2 50.4 16.4 | 16604 |
| 530 | -0.95, 9.22 | 2.71, 7.90 | 6.79, 3.91 | 43.1 33.1 24.1 | 10349 |
| 540 | 4.07, 12.25 | 3.32, 18.57 | 5.38, 10.03 | 40.9 49.8 36.3 | 14977 |
| 550 | 4.85, 11.29 | -10.00, 10.06 | 1.05, 5.43 | 38.8 68.0 28.6 | 15902 |
| 560 | 7.50, 13.62 | -6.02, 4.05 | 3.54, 3.51 | 41.8 68.0 18.4 | 12744 |
| 570 | 5.13, 30.25 | -2.52, 3.14 | 6.68, 4.63 | 57.8 48.7 25.3 | 14883 |
| 580 | -13.98, 16.58 | 0.01, 4.79 | 9.47, 9.13 | 70.5 30.3 35.6 | 17313 |
| 590 | -10.50, 9.31 | -4.58, 7.64 | -1.17, 16.16 | 70.0 54.2 51.7 | 22355 |
| 600 | -6.60, 6.26 | -4.79, 2.72 | -3.07, 8.92 | 63.7 68.9 49.1 | 19030 |
| 610 | -5.10, 5.75 | -3.06, 1.50 | -4.83, 5.02 | 58.5 68.1 58.8 | 17263 |
| 620 | -6.09, 5.47 | -2.17, 1.17 | -2.37, 2.14 | 63.6 63.8 53.1 | 15227 |
| 630 | -4.36, 2.62 | -1.26, 0.78 | -0.40, 1.37 | 67.0 57.5 25.7 | 11342 |
| 640 | -1.91, 2.34 | -0.36, 0.88 | 1.14, 1.20 | 46.0 28.3 5.8 | 7739 |
| 650 | -0.74, 4.20 | -0.03, 1.81 | 2.51, 1.47 | 32.9 19.6 8.6 | 8128 |
| 660 | -2.14, 3.34 | -1.01, 1.24 | 3.90, 1.96 | 44.4 40.9 13.8 | 9324 |
| 670 | -0.22, 3.12 | -0.46, 0.57 | 6.03, 3.91 | 26.2 40.1 22.8 | 7932 |
| 680 | -0.77, 6.22 | -0.02, 0.45 | 4.90, 10.43 | 37.4 22.1 37.2 | 11908 |
| 690 | -4.31, 3.98 | 0.27, 0.29 | -4.26, 8.46 | 59.1 9.4 52.9 | 14822 |
| 700 | -3.23, 1.56 | 0.59, 0.21 | -3.41, 2.98 | 68.9 2.1 57.4 | 11650 |
| 710 | -2.07, 0.85 | 0.85, 0.17 | -1.56, 1.49 | 69.5 0.4 48.5 | 8692 |
| 720 | -1.24, 0.59 | 1.08, 0.15 | -0.24, 1.09 | 64.2 0.2 23.2 | 6151 |
| 730 | -0.60, 0.51 | 1.28, 0.14 | 0.85, 1.24 | 49.1 0.5 7.2 | 4485 |
| 740 | -0.12, 0.61 | 1.46, 0.17 | 1.48, 2.49 | 23.5 1.0 13.7 | 4723 |
| 750 | -0.09, 0.61 | 1.53, 0.18 | -0.65, 2.79 | 22.3 1.2 29.5 | 6258 |
| 760 | 0.20, 0.34 | 1.66, 0.11 | -0.55, 1.10 | 12.0 1.6 31.2 | 4131 |
| 770 | 0.54, 0.24 | 1.79, 0.09 | 0.11, 0.56 | 2.8 2.1 14.7 | 2171 |
| 780 | 0.82, 0.19 | 1.92, 0.08 | 0.59, 0.36 | 0.5 2.6 2.7 | 1169 |
| 790 | 1.06, 0.16 | 2.03, 0.07 | 0.94, 0.26 | 0.2 3.1 0.5 | 782 |
| 800 | 1.27, 0.14 | 2.13, 0.06 | 1.22, 0.20 | 0.5 3.5 0.5 | 591 |
| 810 | 1.46, 0.13 | 2.22, 0.06 | 1.45, 0.17 | 0.9 3.9 1.0 | 477 |
| 820 | 1.63, 0.11 | 2.31, 0.05 | 1.65, 0.14 | 1.5 4.3 1.6 | 401 |
| 830 | 1.78, 0.10 | 2.39, 0.05 | 1.82, 0.12 | 2.1 4.6 2.2 | 346 |
| 840 | 1.92, 0.10 | 2.46, 0.05 | 1.96, 0.11 | 2.6 4.9 2.8 | 304 |
| 850 | 2.05, 0.09 | 2.53, 0.04 | 2.10, 0.09 | 3.2 5.2 3.4 | 271 |
| 860 | 2.17, 0.08 | 2.60, 0.04 | 2.22, 0.08 | 3.7 5.5 3.9 | 245 |
| 870 | 2.28, 0.07 | 2.66, 0.04 | 2.33, 0.08 | 4.1 5.8 4.3 | 223 |
| 880 | 2.38, 0.07 | 2.72, 0.04 | 2.42, 0.07 | 4.6 6.0 4.8 | 204 |
| 890 | 2.48, 0.06 | 2.78, 0.03 | 2.52, 0.06 | 5.0 6.2 5.1 | 188 |
| 900 | 2.57, 0.06 | 2.83, 0.03 | 2.60, 0.06 | 5.4 6.5 5.5 | 174 |

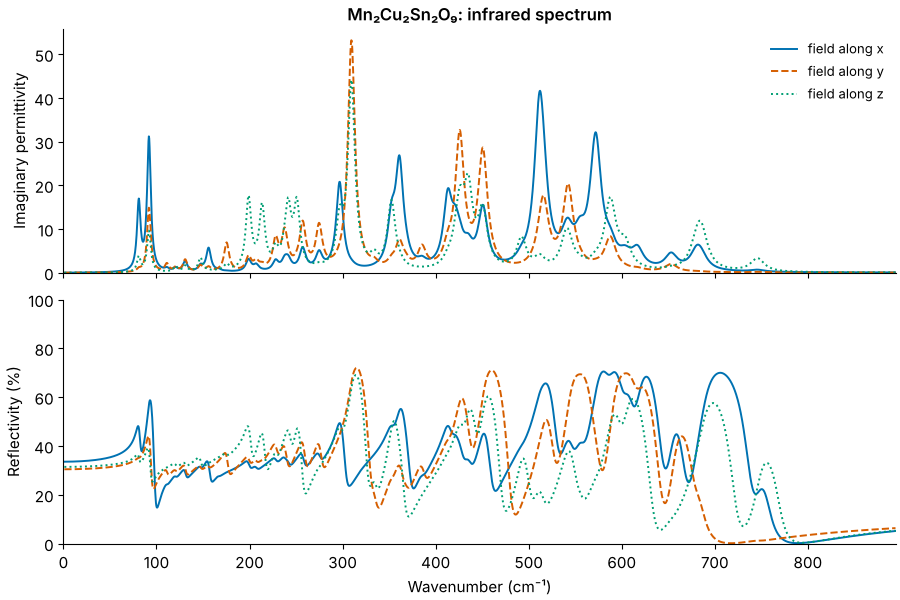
The imaginary permittivity (top) and the reflectivity at normal incidence (bottom) of polymorph F1 of Mn2Cu2Sn2O9, for light polarised along each Cartesian axis. Each line has an assumed width of 3 cm⁻¹ plus 2% of its frequency.

Without damping, the widest bands of negative permittivity are 686–737 cm⁻¹ along x; 452–480 cm⁻¹ along y; 686–722 cm⁻¹ along z.

## Error bars

The whole strength is 11076 ± 1 km/mol per formula unit. Worked out again, it changes by 0.3 with the field's response from the other k-mesh.

The error bars are numerical, and rounded up. They leave out the functional's own error, which is usually the larger, and all effects of temperature.

## Limits

Widths are assumed. Overtones, combinations, free carriers and the shifts that a powder's grains cause are left out.
